# Thermal conductivity of the lattice: NaLi6Cr8CuO28, polymorph S64

The DFT runs are in VASP (r²SCAN+rVV10).

The nominal charges in NaLi6Cr8CuO28 are Na +1, Li +1, Cr +6, Cu +1 and O -2.

The phonons here are calculated in the learned interatomic potential that was used for the structure search.

Phonons carry heat in two ways. Each mode travels as a particle until it is scattered, which gives κ = Σ c·v·v·τ/V from its heat capacity c, group velocity v and lifetime τ. Where branches lie closer together than their widths, heat also passes between them like a wave. That second part, the coherence, comes from the terms of the Green–Kubo formula that join two different branches at one wave vector, each weighted by a Lorentzian of their difference in frequency with the sum of their widths. It is negligible in simple crystals, but its share grows with temperature, and it can dominate in large or soft cells. Both need the modes' widths, and so the cubic part of the energy.

## Polymorph S64

The structure (44 atoms in the primitive cell) is at rest in the potential, and its harmonic constants come from a supercell of 3080 atoms.

### How anharmonic it is

Six supercells were drawn at each temperature from the harmonic phonons' own distribution of displacements, with zero-point motion and without modes under 0.3 THz. The measure is the rms of the force that the harmonic constants miss, over the rms of the whole force. The test's supercell is smaller than the phonons', and has harmonic constants of its own. Perturbation theory is taken here to be rough where that passes 0.4.

| T (K) | All atoms | Li | O | Na | Cr | Cu |
| --- | --- | --- | --- | --- | --- | --- |
| 100 | 0.210 | 0.358 | 0.220 | 0.386 | 0.191 | 0.382 |
| 300 | 0.376 | 0.508 | 0.435 | 0.694 | 0.285 | 0.474 |
| 600 | 0.554 | 0.664 | 0.637 | 0.726 | 0.395 | 0.729 |

### Third-order force constants

Each atom of the primitive cell was moved by ±0.03 Å along each axis, together with each atom within 4.94 Å of it, in a supercell of 176 atoms. That took 60,408 supercells. From the force F on a third atom, Φ = −[F(+,+) − F(+,−) − F(−,+) + F(−,−)]/(4h²), where h is the step. The constants were kept for the 31,028 ordered sets of three atoms, the first in the primitive cell, that all lie within that range of one another. They should not depend on the order of the three, and averaging over the orders changed them by 0.19%. They should also sum to zero over any one atom, since moving the whole crystal costs nothing. The cut-off breaks that rule slightly, and restoring it changed them by 1.14%.

### Widths

A mode decays into two others, or merges with one, at a rate given by the golden rule, and its width is that rate over 2π. The sum runs over a mesh of 100 wave vectors, of which 51 are distinct, with tetrahedra for the conservation of energy. Natural isotopes add a width that doesn't depend on temperature. Widths here are full widths in THz, and a lifetime is τ = 1/(2π × width). These are the optical modes at Γ. The rule fails for a mode that is wider than its frequency, and overstates the isotopes' width in a flat branch. No separate long-range electric term is added to the phonons, so the splitting of longitudinal from transverse optical modes is missing at Γ and rough near it.

| Mode | THz | Width at 100 K | 300 K | 600 K | From isotopes | Lifetime at 300 K (ps) |
| --- | --- | --- | --- | --- | --- | --- |
| 4 | 1.00 | 0.0651 | 0.2269 | 0.4630 | 0.0000 | 0.701 |
| 5 | 1.24 | 0.0404 | 0.1451 | 0.2980 | 0.0000 | 1.10 |
| 6 | 1.47 | 0.0860 | 0.2960 | 0.6035 | 0.0000 | 0.538 |
| 7 | 1.55 | 0.0460 | 0.1644 | 0.3372 | 0.0000 | 0.968 |
| 8 | 1.76 | 0.0415 | 0.1414 | 0.2887 | 0.0001 | 1.12 |
| 9 | 1.81 | 0.0641 | 0.2240 | 0.4578 | 0.0001 | 0.710 |
| 10 | 1.94 | 0.0471 | 0.1587 | 0.3231 | 0.0001 | 1.00 |
| 11 | 1.97 | 0.0969 | 0.3158 | 0.6401 | 0.0001 | 0.504 |
| 12 | 2.08 | 0.0460 | 0.1574 | 0.3214 | 0.0001 | 1.01 |
| 13 | 2.16 | 0.0829 | 0.2925 | 0.6022 | 0.0001 | 0.544 |
| 14 | 2.35 | 0.0731 | 0.2379 | 0.4833 | 0.0001 | 0.669 |
| 15 | 2.50 | 0.0818 | 0.2733 | 0.5563 | 0.0002 | 0.582 |
| 16 | 2.70 | 0.1371 | 0.4565 | 0.9285 | 0.0002 | 0.349 |
| 17 | 2.80 | 0.0543 | 0.1981 | 0.4096 | 0.0001 | 0.803 |
| 18 | 2.92 | 0.1211 | 0.3943 | 0.7988 | 0.0000 | 0.404 |
| 19 | 3.03 | 0.0975 | 0.3501 | 0.7219 | 0.0001 | 0.454 |
| 20 | 3.26 | 0.1061 | 0.3527 | 0.7170 | 0.0001 | 0.451 |
| 21 | 3.36 | 0.0669 | 0.2243 | 0.4570 | 0.0002 | 0.709 |
| 22 | 3.46 | 0.0885 | 0.3029 | 0.6184 | 0.0002 | 0.525 |
| 23 | 3.57 | 0.0883 | 0.2980 | 0.6073 | 0.0002 | 0.534 |
| 24 | 3.60 | 0.1522 | 0.5485 | 1.1236 | 0.0001 | 0.290 |
| 25 | 3.74 | 0.1146 | 0.3821 | 0.7782 | 0.0001 | 0.416 |
| 26 | 3.85 | 0.0780 | 0.2599 | 0.5293 | 0.0001 | 0.612 |
| 27 | 3.92 | 0.0898 | 0.3009 | 0.6152 | 0.0004 | 0.528 |
| 28 | 4.06 | 0.1756 | 0.6164 | 1.2610 | 0.0002 | 0.258 |
| 29 | 4.14 | 0.0836 | 0.2921 | 0.5980 | 0.0002 | 0.545 |
| 30 | 4.24 | 0.0904 | 0.3122 | 0.6401 | 0.0003 | 0.509 |
| 31 | 4.37 | 0.0930 | 0.3309 | 0.6794 | 0.0004 | 0.480 |
| 32 | 4.51 | 0.1051 | 0.3528 | 0.7210 | 0.0004 | 0.451 |
| 33 | 4.62 | 0.0901 | 0.2997 | 0.6105 | 0.0003 | 0.530 |
| 34 | 4.63 | 0.1271 | 0.4053 | 0.8214 | 0.0003 | 0.392 |
| 35 | 4.99 | 0.1234 | 0.4054 | 0.8233 | 0.0005 | 0.392 |
| 36 | 5.16 | 0.2069 | 0.6597 | 1.3381 | 0.0001 | 0.241 |
| 37 | 5.28 | 0.1403 | 0.4520 | 0.9176 | 0.0002 | 0.352 |
| 38 | 5.78 | 0.1936 | 0.6222 | 1.2632 | 0.0006 | 0.256 |
| 39 | 6.17 | 0.1310 | 0.4356 | 0.8925 | 0.0000 | 0.365 |
| 40 | 6.42 | 0.0975 | 0.3341 | 0.6861 | 0.0169 | 0.454 |
| 41 | 6.47 | 0.1540 | 0.5023 | 1.0231 | 0.0089 | 0.311 |
| 42 | 6.63 | 0.0873 | 0.2779 | 0.5655 | 0.0018 | 0.569 |
| 43 | 6.65 | 0.1732 | 0.5622 | 1.1412 | 0.0607 | 0.256 |
| 44 | 6.76 | 0.1198 | 0.3899 | 0.7953 | 0.0347 | 0.375 |
| 45 | 6.85 | 0.0885 | 0.2846 | 0.5824 | 0.0020 | 0.555 |
| 46 | 6.99 | 0.0724 | 0.2229 | 0.4511 | 0.0013 | 0.710 |
| 47 | 7.09 | 0.1851 | 0.5752 | 1.1615 | 0.0029 | 0.275 |
| 48 | 7.24 | 0.2066 | 0.5817 | 1.1628 | 0.0001 | 0.274 |
| 49 | 7.37 | 0.1516 | 0.4501 | 0.9060 | 0.0027 | 0.351 |
| 50 | 7.43 | 0.1977 | 0.6580 | 1.3409 | 0.0103 | 0.238 |
| 51 | 7.47 | 0.2852 | 0.9268 | 1.8821 | 0.0159 | 0.169 |
| 52 | 7.77 | 0.1803 | 0.5670 | 1.1478 | 0.0748 | 0.248 |
| 53 | 7.82 | 0.4104 | 1.1865 | 2.3754 | 0.0133 | 0.133 |
| 54 | 8.04 | 0.2460 | 0.7698 | 1.5580 | 0.0639 | 0.191 |
| 55 | 8.17 | 0.2007 | 0.6175 | 1.2474 | 0.0057 | 0.255 |
| 56 | 8.34 | 0.3477 | 1.1505 | 2.3446 | 0.1503 | 0.122 |
| 57 | 8.46 | 0.2189 | 0.7075 | 1.4367 | 0.0584 | 0.208 |
| 58 | 8.52 | 0.3477 | 1.0619 | 2.1390 | 0.0423 | 0.144 |
| 59 | 8.76 | 0.4468 | 1.4485 | 2.9393 | 0.0214 | 0.108 |
| 60 | 8.94 | 0.2589 | 0.8097 | 1.6376 | 0.0098 | 0.194 |
| 61 | 9.51 | 0.0876 | 0.2710 | 0.5473 | 0.0060 | 0.575 |
| 62 | 9.62 | 0.2015 | 0.6388 | 1.2958 | 0.0362 | 0.236 |
| 63 | 9.68 | 0.1516 | 0.4710 | 0.9502 | 0.0312 | 0.317 |
| 64 | 9.76 | 0.2121 | 0.6739 | 1.3660 | 0.0976 | 0.206 |
| 65 | 9.82 | 0.1328 | 0.4084 | 0.8251 | 0.0108 | 0.380 |
| 66 | 9.90 | 0.1740 | 0.5293 | 1.0698 | 0.0070 | 0.297 |
| 67 | 9.96 | 0.2734 | 0.8263 | 1.6702 | 0.0247 | 0.187 |
| 68 | 10.10 | 0.2635 | 0.8277 | 1.6764 | 0.0167 | 0.188 |
| 69 | 10.25 | 0.2234 | 0.6611 | 1.3276 | 0.0707 | 0.217 |
| 70 | 10.44 | 0.1567 | 0.4713 | 0.9489 | 0.0788 | 0.289 |
| 71 | 10.49 | 0.1579 | 0.4714 | 0.9542 | 0.0157 | 0.327 |
| 72 | 10.57 | 0.1976 | 0.5690 | 1.1516 | 0.0396 | 0.262 |
| 73 | 10.60 | 0.2155 | 0.6256 | 1.2538 | 0.0328 | 0.242 |
| 74 | 10.82 | 0.1022 | 0.2893 | 0.5787 | 0.0024 | 0.546 |
| 75 | 10.83 | 0.1567 | 0.4439 | 0.8877 | 0.0020 | 0.357 |
| 76 | 10.95 | 0.1653 | 0.4639 | 0.9256 | 0.0093 | 0.336 |
| 77 | 11.01 | 0.1743 | 0.4909 | 0.9849 | 0.0222 | 0.310 |
| 78 | 11.08 | 0.2191 | 0.5753 | 1.1373 | 0.0170 | 0.269 |
| 79 | 11.10 | 0.1923 | 0.5526 | 1.1080 | 0.0294 | 0.273 |
| 80 | 11.13 | 0.1618 | 0.4389 | 0.8737 | 0.0136 | 0.352 |
| 81 | 11.22 | 0.1487 | 0.3869 | 0.7650 | 0.0073 | 0.404 |
| 82 | 11.26 | 0.1938 | 0.5517 | 1.1066 | 0.0173 | 0.280 |
| 83 | 11.33 | 0.0983 | 0.2640 | 0.5286 | 0.0164 | 0.568 |
| 84 | 11.36 | 0.1770 | 0.4284 | 0.8375 | 0.0236 | 0.352 |
| 85 | 11.43 | 0.1073 | 0.2836 | 0.5634 | 0.0089 | 0.544 |
| 86 | 11.50 | 0.2680 | 0.7110 | 1.4074 | 0.0229 | 0.217 |
| 87 | 11.61 | 0.1391 | 0.3424 | 0.6704 | 0.0263 | 0.432 |
| 88 | 11.66 | 0.2855 | 0.7094 | 1.3898 | 0.0223 | 0.218 |
| 89 | 11.70 | 0.2717 | 0.6572 | 1.2826 | 0.0063 | 0.240 |
| 90 | 11.73 | 0.2059 | 0.5198 | 1.0212 | 0.0343 | 0.287 |
| 91 | 11.82 | 0.2376 | 0.5858 | 1.1465 | 0.0468 | 0.252 |
| 92 | 12.03 | 0.3243 | 0.7702 | 1.4979 | 0.0340 | 0.198 |
| 93 | 12.15 | 0.3993 | 0.9569 | 1.8618 | 0.0360 | 0.160 |
| 94 | 12.16 | 0.2556 | 0.6616 | 1.3053 | 0.0152 | 0.235 |
| 95 | 12.32 | 0.3454 | 0.8919 | 1.7691 | 0.0187 | 0.175 |
| 96 | 12.46 | 0.3787 | 0.9096 | 1.7728 | 0.0165 | 0.172 |
| 97 | 12.53 | 0.3907 | 0.9071 | 1.7559 | 0.0052 | 0.174 |
| 98 | 12.63 | 0.3863 | 0.8605 | 1.6583 | 0.0126 | 0.182 |
| 99 | 12.90 | 0.3641 | 0.8666 | 1.6852 | 0.1111 | 0.163 |
| 100 | 13.83 | 0.6892 | 1.6377 | 3.2172 | 0.0067 | 0.0968 |
| 101 | 16.07 | 0.2057 | 0.4567 | 0.8956 | 0.0000 | 0.348 |
| 102 | 16.34 | 0.0726 | 0.1801 | 0.3763 | 0.0560 | 0.674 |
| 103 | 16.64 | 0.0823 | 0.2126 | 0.4521 | 0.0004 | 0.747 |
| 104 | 16.98 | 0.0790 | 0.2116 | 0.4572 | 0.0563 | 0.594 |
| 105 | 20.88 | 0.3157 | 0.6246 | 1.1934 | 0.0147 | 0.249 |
| 106 | 22.40 | 0.3727 | 0.8227 | 1.5773 | 0.0000 | 0.193 |
| 107 | 23.04 | 0.2741 | 0.5516 | 1.0377 | 0.0065 | 0.285 |
| 108 | 23.49 | 0.2596 | 0.4692 | 0.8581 | 0.0109 | 0.332 |
| 109 | 24.15 | 0.1988 | 0.4165 | 0.7876 | 0.0116 | 0.372 |
| 110 | 26.18 | 0.1130 | 0.2326 | 0.4374 | 0.0000 | 0.684 |
| 111 | 26.97 | 0.0794 | 0.1518 | 0.2800 | 0.0494 | 0.791 |
| 112 | 27.04 | 0.0975 | 0.2044 | 0.3842 | 0.0034 | 0.766 |
| 113 | 27.16 | 0.0937 | 0.1974 | 0.3739 | 0.0643 | 0.608 |
| 114 | 27.39 | 0.0720 | 0.1209 | 0.2159 | 0.0000 | 1.32 |
| 115 | 27.64 | 0.0944 | 0.1844 | 0.3419 | 0.0000 | 0.863 |
| 116 | 27.95 | 0.0795 | 0.1507 | 0.2767 | 0.0000 | 1.06 |
| 117 | 28.02 | 0.0866 | 0.1507 | 0.2709 | 0.0166 | 0.951 |
| 118 | 28.24 | 0.0488 | 0.1056 | 0.2002 | 0.0552 | 0.990 |
| 119 | 28.38 | 0.0348 | 0.0778 | 0.1481 | 0.0515 | 1.23 |
| 120 | 28.47 | 0.0508 | 0.1141 | 0.2174 | 0.0179 | 1.21 |
| 121 | 28.54 | 0.0345 | 0.0829 | 0.1610 | 0.0213 | 1.53 |
| 122 | 28.61 | 0.0524 | 0.1274 | 0.2460 | 0.0265 | 1.03 |
| 123 | 28.78 | 0.0385 | 0.0799 | 0.1493 | 0.0243 | 1.53 |
| 124 | 28.98 | 0.0344 | 0.0799 | 0.1528 | 0.0074 | 1.82 |
| 125 | 29.04 | 0.0179 | 0.0395 | 0.0749 | 0.0349 | 2.14 |
| 126 | 29.24 | 0.0296 | 0.0700 | 0.1343 | 0.0190 | 1.79 |
| 127 | 29.39 | 0.0407 | 0.1020 | 0.1973 | 0.0356 | 1.16 |
| 128 | 29.57 | 0.0266 | 0.0648 | 0.1245 | 0.0163 | 1.96 |
| 129 | 29.86 | 0.0389 | 0.1004 | 0.1952 | 0.0043 | 1.52 |
| 130 | 30.27 | 0.0439 | 0.0954 | 0.1780 | 0.0275 | 1.30 |
| 131 | 30.47 | 0.0471 | 0.1007 | 0.1871 | 0.0099 | 1.44 |
| 132 | 30.63 | 0.0471 | 0.1036 | 0.1937 | 0.0283 | 1.21 |

Over the whole mesh at 300 K, with the branches numbered by frequency and the means weighted by heat capacity:

| Branch | Mean THz | Heat capacity (kJ/(m³ K)) | Mean speed (km/s) | Mean width (THz) | Particle conductivity (mW/(m K)) |
| --- | --- | --- | --- | --- | --- |
| 1 | 0.85 | 23.5 | 0.885 | 0.1748 | 18.7 |
| 2 | 1.05 | 23.5 | 0.997 | 0.1581 | 23.6 |
| 3 | 1.28 | 23.5 | 0.851 | 0.1438 | 13.2 |
| 4 | 1.39 | 23.7 | 0.799 | 0.1446 | 8.8 |
| 5 | 1.51 | 23.7 | 0.768 | 0.1531 | 10.3 |
| 6 | 1.62 | 23.7 | 0.514 | 0.1596 | 2.9 |
| 7 | 1.72 | 23.7 | 0.508 | 0.1535 | 2.9 |
| 8 | 1.81 | 23.7 | 0.500 | 0.1779 | 2.2 |
| 9 | 1.91 | 23.6 | 0.484 | 0.1781 | 2.0 |
| 10 | 2.01 | 23.6 | 0.484 | 0.1858 | 2.4 |
| 11 | 2.12 | 23.6 | 0.467 | 0.1745 | 2.0 |
| 12 | 2.21 | 23.6 | 0.465 | 0.1846 | 1.8 |
| 13 | 2.30 | 23.6 | 0.511 | 0.2050 | 2.0 |
| 14 | 2.41 | 23.5 | 0.526 | 0.2131 | 2.0 |
| 15 | 2.51 | 23.5 | 0.483 | 0.2373 | 1.6 |
| 16 | 2.64 | 23.5 | 0.439 | 0.2735 | 1.1 |
| 17 | 2.76 | 23.4 | 0.509 | 0.3292 | 1.4 |
| 18 | 2.86 | 23.4 | 0.517 | 0.2984 | 1.6 |
| 19 | 2.98 | 23.4 | 0.391 | 0.3093 | 0.8 |
| 20 | 3.09 | 23.3 | 0.474 | 0.3268 | 1.1 |
| 21 | 3.21 | 23.3 | 0.553 | 0.2862 | 1.8 |
| 22 | 3.33 | 23.3 | 0.561 | 0.3197 | 1.6 |
| 23 | 3.44 | 23.2 | 0.491 | 0.3127 | 1.1 |
| 24 | 3.55 | 23.2 | 0.403 | 0.3523 | 0.8 |
| 25 | 3.65 | 23.2 | 0.461 | 0.4232 | 0.9 |
| 26 | 3.78 | 23.1 | 0.555 | 0.4076 | 1.2 |
| 27 | 3.90 | 23.1 | 0.458 | 0.3971 | 0.8 |
| 28 | 4.03 | 23.0 | 0.480 | 0.3922 | 1.0 |
| 29 | 4.18 | 23.0 | 0.556 | 0.4327 | 1.2 |
| 30 | 4.29 | 22.9 | 0.542 | 0.3782 | 1.2 |
| 31 | 4.41 | 22.9 | 0.514 | 0.3609 | 1.1 |
| 32 | 4.53 | 22.8 | 0.414 | 0.4087 | 0.7 |
| 33 | 4.65 | 22.8 | 0.420 | 0.3816 | 0.7 |
| 34 | 4.77 | 22.7 | 0.464 | 0.3920 | 0.8 |
| 35 | 4.97 | 22.6 | 0.479 | 0.4604 | 0.8 |
| 36 | 5.22 | 22.5 | 0.448 | 0.5041 | 0.6 |
| 37 | 5.41 | 22.4 | 0.443 | 0.5167 | 0.6 |
| 38 | 5.71 | 22.2 | 0.529 | 0.7851 | 0.5 |
| 39 | 6.07 | 22.0 | 0.318 | 0.4588 | 0.3 |
| 40 | 6.36 | 21.9 | 0.410 | 0.4063 | 0.6 |
| 41 | 6.48 | 21.8 | 0.375 | 0.5016 | 0.4 |
| 42 | 6.58 | 21.7 | 0.364 | 0.4633 | 0.4 |
| 43 | 6.65 | 21.7 | 0.304 | 0.4403 | 0.3 |
| 44 | 6.74 | 21.6 | 0.330 | 0.3841 | 0.4 |
| 45 | 6.82 | 21.6 | 0.314 | 0.3305 | 0.4 |
| 46 | 6.95 | 21.5 | 0.296 | 0.3290 | 0.4 |
| 47 | 7.06 | 21.4 | 0.352 | 0.3460 | 0.5 |
| 48 | 7.18 | 21.4 | 0.299 | 0.4217 | 0.3 |
| 49 | 7.32 | 21.3 | 0.332 | 0.4010 | 0.5 |
| 50 | 7.45 | 21.2 | 0.341 | 0.5912 | 0.3 |
| 51 | 7.59 | 21.1 | 0.314 | 0.8066 | 0.2 |
| 52 | 7.71 | 21.0 | 0.323 | 0.8663 | 0.2 |
| 53 | 7.80 | 21.0 | 0.229 | 1.0656 | 0.1 |
| 54 | 7.92 | 20.9 | 0.355 | 0.9100 | 0.2 |
| 55 | 8.06 | 20.8 | 0.526 | 0.7161 | 0.5 |
| 56 | 8.33 | 20.6 | 0.276 | 1.1728 | 0.1 |
| 57 | 8.49 | 20.5 | 0.299 | 1.0779 | 0.1 |
| 58 | 8.67 | 20.3 | 0.370 | 1.1240 | 0.2 |
| 59 | 8.85 | 20.2 | 0.421 | 1.2414 | 0.2 |
| 60 | 9.17 | 20.0 | 0.677 | 1.0260 | 0.5 |
| 61 | 9.46 | 19.7 | 0.270 | 0.3985 | 0.2 |
| 62 | 9.59 | 19.7 | 0.304 | 0.4279 | 0.3 |
| 63 | 9.69 | 19.6 | 0.262 | 0.5869 | 0.2 |
| 64 | 9.76 | 19.5 | 0.265 | 0.6610 | 0.1 |
| 65 | 9.83 | 19.5 | 0.214 | 0.6399 | 0.1 |
| 66 | 9.94 | 19.4 | 0.242 | 0.8394 | 0.1 |
| 67 | 10.04 | 19.3 | 0.304 | 0.9460 | 0.1 |
| 68 | 10.20 | 19.2 | 0.354 | 0.8709 | 0.2 |
| 69 | 10.32 | 19.1 | 0.279 | 0.7125 | 0.1 |
| 70 | 10.45 | 19.0 | 0.290 | 0.6110 | 0.2 |
| 71 | 10.54 | 18.9 | 0.252 | 0.6083 | 0.1 |
| 72 | 10.62 | 18.8 | 0.275 | 0.5644 | 0.2 |
| 73 | 10.70 | 18.8 | 0.301 | 0.5440 | 0.2 |
| 74 | 10.79 | 18.7 | 0.229 | 0.4974 | 0.1 |
| 75 | 10.86 | 18.6 | 0.210 | 0.4083 | 0.1 |
| 76 | 10.92 | 18.6 | 0.202 | 0.4399 | 0.1 |
| 77 | 10.98 | 18.5 | 0.236 | 0.3995 | 0.2 |
| 78 | 11.03 | 18.5 | 0.242 | 0.4199 | 0.2 |
| 79 | 11.07 | 18.5 | 0.225 | 0.4552 | 0.1 |
| 80 | 11.13 | 18.4 | 0.248 | 0.4452 | 0.2 |
| 81 | 11.19 | 18.4 | 0.214 | 0.4375 | 0.1 |
| 82 | 11.25 | 18.3 | 0.230 | 0.4086 | 0.2 |
| 83 | 11.32 | 18.3 | 0.278 | 0.4323 | 0.2 |
| 84 | 11.39 | 18.2 | 0.273 | 0.4738 | 0.2 |
| 85 | 11.46 | 18.1 | 0.274 | 0.4662 | 0.2 |
| 86 | 11.54 | 18.1 | 0.236 | 0.4938 | 0.1 |
| 87 | 11.60 | 18.0 | 0.223 | 0.5180 | 0.1 |
| 88 | 11.68 | 18.0 | 0.252 | 0.5846 | 0.1 |
| 89 | 11.76 | 17.9 | 0.249 | 0.6476 | 0.1 |
| 90 | 11.84 | 17.8 | 0.294 | 0.6946 | 0.1 |
| 91 | 11.92 | 17.7 | 0.235 | 0.7520 | 0.1 |
| 92 | 12.00 | 17.7 | 0.243 | 0.8106 | 0.1 |
| 93 | 12.11 | 17.6 | 0.264 | 0.8447 | 0.1 |
| 94 | 12.25 | 17.5 | 0.286 | 0.8028 | 0.1 |
| 95 | 12.36 | 17.4 | 0.286 | 0.8563 | 0.1 |
| 96 | 12.48 | 17.3 | 0.241 | 0.9133 | 0.1 |
| 97 | 12.62 | 17.1 | 0.343 | 1.0680 | 0.1 |
| 98 | 12.81 | 17.0 | 0.306 | 1.1932 | 0.1 |
| 99 | 13.00 | 16.8 | 0.535 | 1.2790 | 0.3 |
| 100 | 13.94 | 16.0 | 0.303 | 1.6042 | 0.1 |
| 101 | 16.14 | 14.1 | 0.262 | 0.4358 | 0.1 |
| 102 | 16.33 | 13.9 | 0.182 | 0.2974 | 0.1 |
| 103 | 16.54 | 13.7 | 0.250 | 0.2553 | 0.2 |
| 104 | 16.92 | 13.4 | 0.189 | 0.3322 | 0.1 |
| 105 | 20.87 | 10.1 | 0.715 | 0.6729 | 0.5 |
| 106 | 23.03 | 8.5 | 1.159 | 0.5533 | 1.4 |
| 107 | 23.55 | 8.2 | 1.494 | 0.4936 | 2.5 |
| 108 | 23.91 | 7.9 | 2.249 | 0.5001 | 6.1 |
| 109 | 24.42 | 7.6 | 1.848 | 0.5702 | 2.9 |
| 110 | 26.21 | 6.5 | 0.119 | 0.4491 | 0.0 |
| 111 | 27.00 | 6.1 | 0.160 | 0.2325 | 0.1 |
| 112 | 27.08 | 6.0 | 0.196 | 0.2312 | 0.1 |
| 113 | 27.18 | 6.0 | 0.213 | 0.2096 | 0.1 |
| 114 | 27.47 | 5.8 | 0.211 | 0.1948 | 0.1 |
| 115 | 27.71 | 5.7 | 0.202 | 0.2200 | 0.1 |
| 116 | 27.91 | 5.6 | 0.170 | 0.1766 | 0.1 |
| 117 | 28.06 | 5.5 | 0.152 | 0.2192 | 0.0 |
| 118 | 28.24 | 5.4 | 0.219 | 0.1351 | 0.1 |
| 119 | 28.35 | 5.4 | 0.252 | 0.1360 | 0.2 |
| 120 | 28.52 | 5.3 | 0.292 | 0.1402 | 0.2 |
| 121 | 28.61 | 5.2 | 0.353 | 0.1394 | 0.3 |
| 122 | 28.76 | 5.2 | 0.432 | 0.1319 | 0.5 |
| 123 | 28.91 | 5.1 | 0.292 | 0.1071 | 0.3 |
| 124 | 29.03 | 5.0 | 0.369 | 0.1025 | 0.5 |
| 125 | 29.19 | 5.0 | 0.558 | 0.0859 | 1.1 |
| 126 | 29.34 | 4.9 | 0.492 | 0.1116 | 0.7 |
| 127 | 29.53 | 4.8 | 0.383 | 0.1251 | 0.4 |
| 128 | 29.71 | 4.7 | 0.560 | 0.1017 | 0.9 |
| 129 | 29.97 | 4.6 | 0.484 | 0.1067 | 0.7 |
| 130 | 30.24 | 4.5 | 0.440 | 0.1129 | 0.5 |
| 131 | 30.41 | 4.4 | 0.451 | 0.1228 | 0.5 |
| 132 | 30.70 | 4.3 | 0.436 | 0.1488 | 0.4 |

The heat capacity comes to 2.30 MJ/(m³ K), and the last column to 0.155 W/(m K). The mean mode moves at 0.41 km/s and has a width of 0.49 THz, against a mean spacing between branches of 30.84/132 = 0.23 THz. Weighted by the particle conductivity, the median speed is 1.13 km/s, the median lifetime 1.1 ps and the median mean free path 0.98 nm.

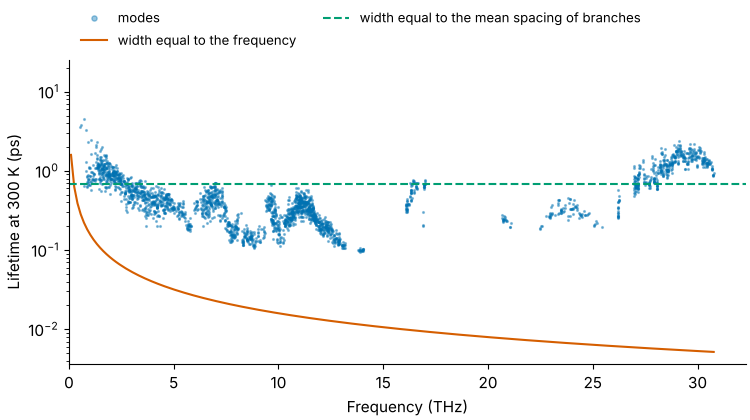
The lifetimes at 300 K of 2,500 modes of S64, picked at random from the mesh's distinct wave vectors. Modes below the dashed line overlap their neighbours, as do some above it where branches crowd. Below the solid line a mode would hardly oscillate, and none of those drawn lies there.

### The conductivity

Conductivities are in W/(m K). x, y and z are the Cartesian axes in which the conventional cell's unit vectors are a = (1.000, 0.003, −0.003), b = (0.000, 1.000, 0.001), c = (−0.018, −0.401, 0.916).

| T (K) | xx | yy | zz | yz | xz | xy | Mean as particles | Mean between branches | Mean in total | Width ÷ frequency, capped at 100%, mean by heat capacity |
| --- | --- | --- | --- | --- | --- | --- | --- | --- | --- | --- |
| 50 | 0.994 | 0.898 | 0.998 | −0.023 | −0.163 | 0.038 | 0.883 | 0.080 | 0.963 | 1.3% |
| 100 | 0.635 | 0.587 | 0.733 | −0.002 | −0.134 | 0.018 | 0.411 | 0.240 | 0.652 | 2.8% |
| 150 | 0.614 | 0.560 | 0.725 | 0.005 | −0.125 | 0.011 | 0.271 | 0.362 | 0.633 | 4.1% |
| 200 | 0.639 | 0.574 | 0.743 | 0.009 | −0.119 | 0.007 | 0.209 | 0.444 | 0.652 | 5.3% |
| 300 | 0.701 | 0.618 | 0.784 | 0.012 | −0.111 | 0.002 | 0.155 | 0.546 | 0.701 | 7.5% |
| 400 | 0.747 | 0.655 | 0.814 | 0.013 | −0.106 | −0.001 | 0.129 | 0.610 | 0.739 | 9.5% |
| 500 | 0.780 | 0.683 | 0.835 | 0.014 | −0.100 | −0.003 | 0.111 | 0.655 | 0.766 | 11.5% |
| 600 | 0.804 | 0.706 | 0.850 | 0.014 | −0.095 | −0.004 | 0.097 | 0.689 | 0.787 | 13.4% |
| 750 | 0.834 | 0.734 | 0.865 | 0.014 | −0.088 | −0.006 | 0.082 | 0.729 | 0.811 | 16.5% |
| 900 | 0.859 | 0.757 | 0.875 | 0.014 | −0.080 | −0.007 | 0.070 | 0.760 | 0.830 | 19.5% |

At 300 K the principal values are 0.611, 0.630 and 0.861, and the terms between branches give 78% of the mean. From 300 to 600 K the mean goes as T to the power 0.17, where particles with a classical heat capacity would give −1. The value at 50 K hangs on few modes, and is the least sure.

With the heat capacity C, the mean conductivity gives the diffusivity κ/C, which sets how fast a change of temperature spreads, and the effusivity √(κC), which sets how much heat a surface takes up.

| T (K) | κ (W/(m K)) | C (MJ/(m³ K)) | Diffusivity (mm²/s) | Effusivity (W √s/(m² K)) |
| --- | --- | --- | --- | --- |
| 100 | 0.652 | 1.08 | 0.605 | 840 |
| 300 | 0.701 | 2.30 | 0.305 | 1270 |
| 600 | 0.787 | 2.83 | 0.278 | 1490 |

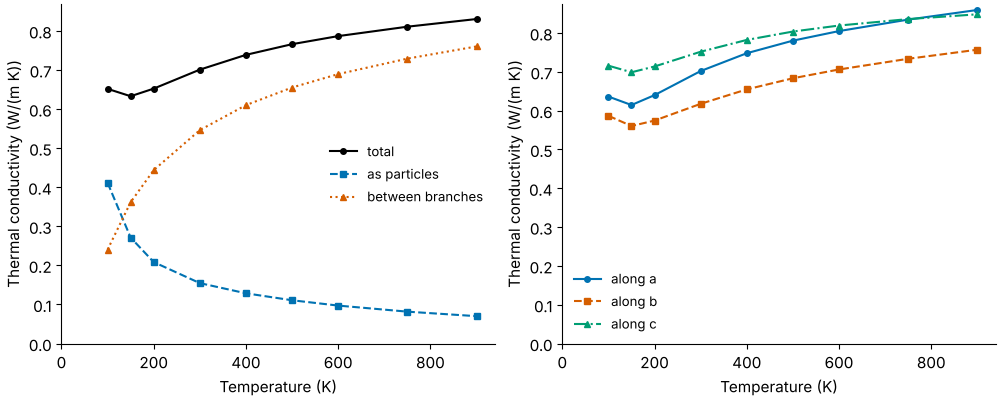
The lattice's thermal conductivity of S64, from the first run (on a mesh, with Lorentzian lines), as the mean over directions with its two parts (left), and in total along the conventional cell's axes (right).

### Which phonons carry it

| Frequency (THz) | Particle conductivity at 300 K (mW/(m K)) |
| --- | --- |
| 0.00 to 1.54 | 73.7 |
| 1.54 to 3.08 | 28.2 |
| 3.08 to 4.63 | 14.2 |
| 4.63 to 6.17 | 4.0 |
| 6.17 to 7.71 | 4.8 |
| 7.71 to 9.25 | 1.7 |
| 9.25 to 10.79 | 2.6 |
| 10.79 to 12.33 | 2.9 |
| 12.33 to 13.88 | 0.7 |
| 13.88 to 15.42 | 0.1 |
| 15.42 to 16.96 | 0.6 |
| 16.96 to 18.50 | 0.0 |
| 18.50 to 20.04 | 0.0 |
| 20.04 to 21.58 | 0.5 |
| 21.58 to 23.13 | 1.2 |
| 23.13 to 24.67 | 10.6 |
| 24.67 to 26.21 | 1.2 |
| 26.21 to 27.75 | 0.4 |
| 27.75 to 29.29 | 3.5 |
| 29.29 to 30.83 | 4.0 |

| Mean free path up to (nm) | Share of the particle conductivity |
| --- | --- |
| 0.060 | 0.9% |
| 0.12 | 4.5% |
| 0.24 | 12.7% |
| 0.48 | 28.0% |
| 0.96 | 49.2% |
| 1.9 | 65.6% |
| 3.9 | 72.1% |
| 7.7 | 85.6% |

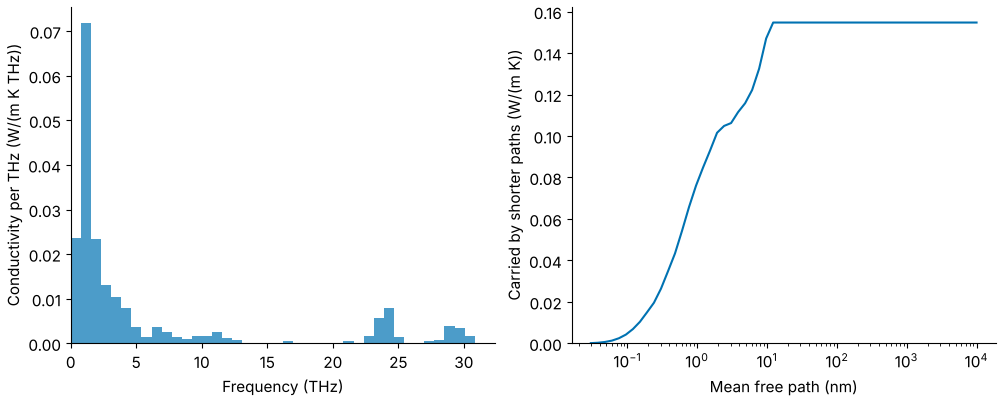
Which phonons of S64 carry the particle part of the conductivity at 300 K, by frequency (left) and accumulated over mean free path (right). Half of it comes from under 1.7 THz, and half from paths shorter than 0.98 nm.

Walls a distance L apart add a rate of about v/L to each mode. This is the mean conductivity with them, taking the terms between branches as unchanged, beside that of an isotopically pure crystal.

| T (K) | Large crystal | L = 10 nm | L = 30 nm | L = 100 nm | L = 1,000 nm | No isotopes |
| --- | --- | --- | --- | --- | --- | --- |
| 100 | 0.652 | 0.479 | 0.551 | 0.609 | 0.647 | 0.654 |
| 300 | 0.701 | 0.674 | 0.689 | 0.697 | 0.700 | 0.704 |
| 600 | 0.787 | 0.778 | 0.783 | 0.786 | 0.787 | 0.789 |

### Convergence

At 300 K, as means over directions in W/(m K):

| Run | Wave vectors | Range of the constants (Å) | As particles | Between branches | Total |
| --- | --- | --- | --- | --- | --- |
| Main | 100 | 4.94 | 0.155 | 0.546 | 0.701 |
| Coarser mesh | 36 | 4.94 | 0.123 | 0.545 | 0.668 |
| Coarser mesh and shorter range | 36 | 4.05 | 0.103 | 0.557 | 0.661 |

The bar below also uses the test against r²SCAN+rVV10 that was made for the thermal expansion, in which the potential's harmonic forces were 0.98 times DFT's, and its anharmonic ones 0.97 times.

The runs' differences give an error bar on the mean at 300 K. Where the finer mesh gives more, what a mesh misses is taken to go as its spacing. The particle part goes as the harmonic constants to the power 3.5, over the square of the cubic ones, and the coherence roughly as the root of the harmonic ones. Scaling each set to match DFT's forces gives the last two rows.

| Source | Arithmetic | Change (W/(m K)) |
| --- | --- | --- |
| Mesh, carried on to an endless one | (0.701 − 0.668)/(∛(100/36) − 1) | 0.081 |
| Range of the constants | 0.661 − 0.668 | −0.007 |
| The potential against DFT, in the particle part | 0.155 × (0.97²/0.98^3.5 − 1) | 0.002 |
| The potential against DFT, in the coherence | 0.546 × (1/√0.98 − 1) | 0.006 |

The root of the sum of their squares is 0.082 W/(m K).

A finite mesh misses the longest sound waves, and relaxation times treat collisions that keep the crystal momentum as if they resisted the flow. Both tend to make the value too low, and leaving out four-phonon scattering and defects makes it too high.

## The polymorph's values

At 300 K the mean is 0.70 ± 0.08 W/(m K). That bar is the mean's alone, and covers the mesh and the range of the third-order constants, and the potential's difference from DFT. It doesn't cover the harmonic supercell's size, four-phonon scattering, the shift of frequencies with temperature or defects, which may matter more.

At 300 K S64 conducts 0.702, 0.618 and 0.752 W/(m K) along its conventional axes a, b and c. Half of its particle part comes from mean free paths under 0.98 nm, and grains of 30 nm would bring the mean down to 0.689 W/(m K).

For these phonons DFT's structure of S64 was relaxed afresh in the learned potential, which changed it by 2.9% in volume and up to 0.31 Å in an atom's place. The phonons are those of the result, which can differ from the search's structure too. In S64 55% of the rms force at 600 K isn't harmonic, so its values at that temperature and above are rough. For Na in S64 69% of the rms force isn't harmonic at 300 K, so that element's motion is rough from there. No separate long-range electric term is added to the phonons, so the splitting of longitudinal from transverse optical modes is missing at Γ and rough near it. The values are for a perfect crystal, and assume that the phase survives at each temperature.




## Warnings and later runs

These are from the report's output for this calculation, and apply here too.

The terms between branches here have Lorentzian lines, which overstate the pairs of modes that lie far apart in frequency. A rough test took the modes as damped oscillators instead, with 16 wave vectors, a small supercell and the widths found before. At 300 K it lowers the mean conductivity of S64 by 8%, or 10% in the worst direction. So the values with Lorentzians are probably too high by about that much, which their bars don't cover.

Further known sources of error: the Lorentzian lines, which overstate the terms between branches.
